# The statistical mechanics of LiInAgAuI6

The nominal charges in LiInAgAuI6 are Li +1, In +3, Ag +1, Au +1 and I -1. This works out the orderings within each of its polymorphs, which polymorph is lowest at each temperature, and whether it would split into other compounds. These energies come from a learned interatomic potential, not from DFT, and are for static structures at zero pressure. Heights are in meV per atom above the lowest state that the search found. A structure is given by its space group, its conventional cell in Å and degrees, and one atom of each site, with its Wyckoff position and fractional coordinates. Wave vectors and meshes refer to the primitive cell that was calculated, which isn't always the one printed. An atom's neighbours are those within 1.2 times the distance of its nearest, with each distance scaled by the two atoms' covalent radii, and any within the sum of those radii.

## Exchanges

The energy in eV to exchange two atoms and relax, from the cheapest to the dearest exchange tried:
In S1, in a cell of 40 atoms: Li with Ag, 0.01 to 0.07; Li with In, 1.58 to 1.77; Li with Au, 0.42 to 0.70; Ag with In, 1.44 to 3.23; Ag with Au, 0.38 to 0.45; In with Au, 0.55 to 3.06.
In S49, in a cell of 40 atoms: Li with Ag, 0.03; Li with In, 1.36 to 1.64; Li with Au, 0.33 to 0.47; Ag with In, 1.43 to 1.68; Ag with Au, 0.33 to 0.43; In with Au, 0.39 to 2.93.
In S51, in a cell of 40 atoms: Li with Ag, 0.03 to 0.07; Li with In, 0.87 to 3.30; Li with Au, 0.32 to 0.65; Ag with In, 0.72 to 3.34; Ag with Au, 0.41 to 0.49; In with Au, 0.00 to 2.76.
In S3212, in a cell of 60 atoms: Li with Ag, -0.01 to 0.04; Li with In, -0.50 to 0.76; Li with Au, -0.53 to 0.24; Ag with In, -0.27 to 1.84; Ag with Au, -0.11 to 0.27; In with Au, 0.02 to 1.81.

## Framework F1

Framework F1 was taken from state S1. In its cell of 40 atoms, Li, Ag and Au share sites, which gives 34650 arrangements. With the shared sites taken as alike it has space group C2, and 2 symmetry operations map the cell on itself. 2120 distinct ones were relaxed. A lattice cluster expansion proposed most of them, by importance sampling, but every energy is the potential's own. In 1230 the atoms left the framework as they relaxed.

At 300 K, kT = 0.02585 eV. For F1, the 10 largest terms g exp(−ΔE/kT), with ΔE in eV for the cell of 40 atoms above its lowest ordering, and g the number of arrangements that an ordering stands for:
2 × exp(−0.0149/0.02585) = 1.125
2 × exp(−0.0168/0.02585) = 1.046
1 × exp(−0.0000/0.02585) = 1
1 × exp(−0.0006/0.02585) = 0.9755
2 × exp(−0.0446/0.02585) = 0.3563
2 × exp(−0.0456/0.02585) = 0.3433
2 × exp(−0.0458/0.02585) = 0.3401
2 × exp(−0.0463/0.02585) = 0.3339
2 × exp(−0.0560/0.02585) = 0.2296
2 × exp(−0.0566/0.02585) = 0.2236
The other 2110 orderings add 1.701.
Z = 7.674, so F = −kT ln Z = -0.0527 eV for the cell, or -1.32 meV/atom. The mean ΔE is 0.0342 eV, so S = ln Z + ⟨ΔE⟩/kT = 2.038 + 1.322 = 3.360 k for the cell, against ln 34650 = 10.453 k for a random arrangement.

At 900 K, kT = 0.07756 eV. For F1, the 10 largest terms g exp(−ΔE/kT), with ΔE in eV for the cell of 40 atoms above its lowest ordering, and g the number of arrangements that an ordering stands for:
2 × exp(−0.0149/0.07756) = 1.651
2 × exp(−0.0168/0.07756) = 1.611
2 × exp(−0.0446/0.07756) = 1.125
2 × exp(−0.0456/0.07756) = 1.111
2 × exp(−0.0458/0.07756) = 1.108
2 × exp(−0.0463/0.07756) = 1.101
1 × exp(−0.0000/0.07756) = 1
1 × exp(−0.0006/0.07756) = 0.9918
2 × exp(−0.0560/0.07756) = 0.972
2 × exp(−0.0566/0.07756) = 0.9635
The other 2110 orderings add 18.6.
Z = 30.24, so F = −kT ln Z = -0.2644 eV for the cell, or -6.61 meV/atom. The mean ΔE is 0.1069 eV, so S = ln Z + ⟨ΔE⟩/kT = 3.409 + 1.378 = 4.787 k for the cell, against ln 34650 = 10.453 k for a random arrangement.

For F1 against temperature: the mean energy and the free energy of the arrangements (meV/atom above the lowest state, without vibrations), their entropy and heat capacity (k per atom), the lowest ordering's share, and the Warren–Cowley parameters of nearest shared sites (Li-Ag, Li-Au, Ag-Au), which are negative where unlike neighbours are commoner than by chance. Where the atoms' sizes differ much, that shell can miss the longer bonds, and since the parameters are normalised by the overall composition they can then pass their usual bounds. An ordering's symmetry copies count as arrangements here. A random arrangement's entropy is 0.261 k per atom.
100 K: E +0.1, F -0.2, S 0.039, C 0.028, lowest 38%, α 0.35 0.35 -0.92
200 K: E +0.5, F -0.7, S 0.066, C 0.048, lowest 22%, α 0.32 0.26 -0.83
300 K: E +0.9, F -1.3, S 0.084, C 0.038, lowest 13%, α 0.31 0.14 -0.71
450 K: E +1.2, F -2.5, S 0.096, C 0.022, lowest 7.7%, α 0.30 0.01 -0.58
600 K: E +1.5, F -3.8, S 0.102, C 0.024, lowest 5.4%, α 0.29 -0.06 -0.51; 1.3% rests on samples worth 2 independent ones
750 K: E +1.9, F -5.1, S 0.109, C 0.043, lowest 4.2%, α 0.29 -0.11 -0.46; 3.0% rests on samples worth 6 independent ones
900 K: E +2.7, F -6.6, S 0.120, C 0.074, lowest 3.3%, α 0.28 -0.14 -0.43; 1.6% has left the framework; 6.4% rests on samples worth 20 independent ones
1050 K: E +3.8, F -8.2, S 0.133, C 0.100, lowest 2.6%, α 0.28 -0.15 -0.41; 3.1% has left the framework; 12% rests on samples worth 50 independent ones
1200 K: E +5.2, F -10.1, S 0.148, C 0.113, lowest 2.0%, α 0.27 -0.16 -0.39; 4.9% has left the framework; 18% rests on samples worth 91 independent ones
1500 K: E +8.1, F -14.2, S 0.172, C 0.104, lowest 1.2%, α 0.24 -0.16 -0.37; 8.5% has left the framework; 31% rests on samples worth 159 independent ones
1800 K: E +10.5, F -18.9, S 0.189, C 0.080, lowest 0.8%, α 0.22 -0.15 -0.34; 11% has left the framework; 40% rests on samples worth 200 independent ones

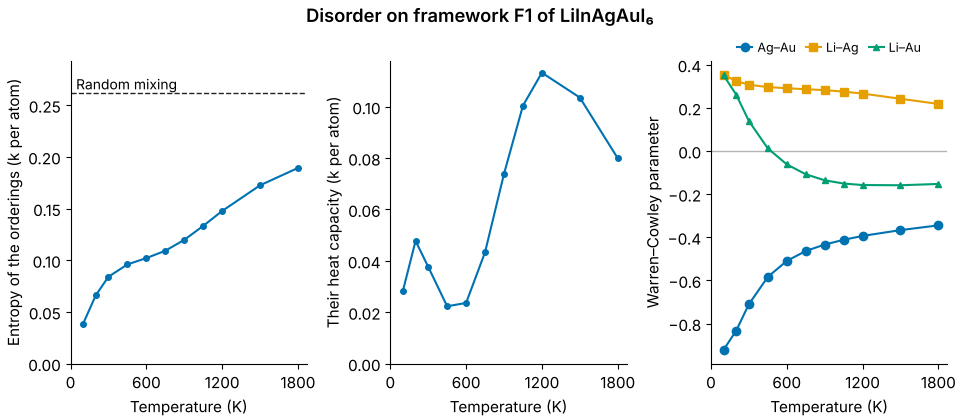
The orderings of framework F1 in equilibrium, without vibrations. Their entropy is 0.084 k per atom at 300 K and 0.120 at 900 K, against 0.261 for random mixing. A negative Warren–Cowley parameter means that unlike neighbours are commoner than by chance.

The lowest ordering of F1:
P1; a 6.073, b 7.574, c 17.341, α 82.8, β 80.0, γ 66.9
Li 0.385 0.096 0.076
Li 0.059 0.426 0.401
In 0.047 0.931 0.914
In 0.724 0.260 0.237
Ag 0.968 0.610 0.582
Ag 0.695 0.758 0.745
Au 0.479 0.523 0.497
Au 0.334 0.686 0.659
I 0.806 0.790 0.037
I 0.507 0.943 0.604
I 0.118 0.755 0.430
I 0.467 0.624 0.882
I 0.128 0.237 0.952
I 0.487 0.122 0.363
I 0.876 0.282 0.542
I 0.464 0.403 0.115
I 0.807 0.071 0.787
I 0.142 0.956 0.199
I 0.155 0.440 0.724
I 0.803 0.565 0.275
Li has 4 I at 2.73–2.78 Å; In has 4 I at 2.72 Å; Ag has 4 I at 2.81–2.94 Å; Au has 2 I at 2.57 Å.
Volume 36.04 Å³/atom. Energy 0.0 meV/atom.

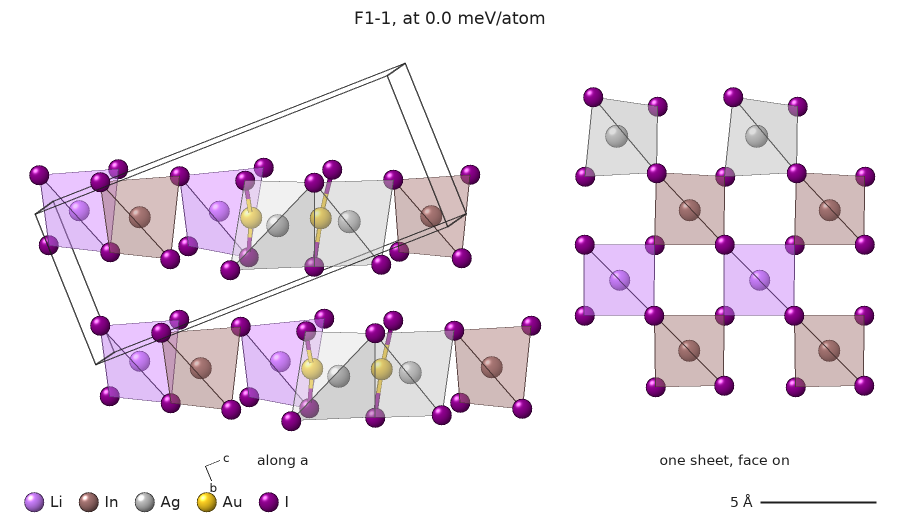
F1-1, at 0.0 meV/atom, seen along a (left) and as one sheet, face on (right), with its conventional cell outlined. Polyhedra are drawn round Li, In and Ag.

The special quasirandom structure of F1, relaxed:
P1; a 7.662, b 11.672, c 17.076, α 95.0, β 98.9, γ 103.2
Li 0.963 0.516 0.590
Li 0.654 0.857 0.253
Li 0.228 0.790 0.582
Li 0.371 0.590 0.266
In 0.966 0.028 0.088
In 0.620 0.367 0.760
In 0.475 0.512 0.078
In 0.120 0.867 0.767
Ag 0.290 0.191 0.921
Ag 0.452 0.070 0.563
Ag 0.839 0.172 0.357
Ag 0.524 0.933 0.415
Au 0.175 0.604 0.429
Au 0.096 0.386 0.325
Au 0.753 0.238 0.511
Au 0.807 0.708 0.931
I 0.204 0.411 0.953
I 0.202 0.216 0.387
I 0.809 0.044 0.556
I 0.877 0.233 0.126
I 0.301 0.052 0.046
I 0.343 0.253 0.639
I 0.709 0.430 0.458
I 0.645 0.236 0.885
I 0.462 0.387 0.205
I 0.003 0.065 0.797
I 0.518 0.049 0.276
I 0.957 0.393 0.721
I 0.695 0.907 0.963
I 0.637 0.726 0.377
I 0.321 0.582 0.571
I 0.383 0.718 0.126
I 0.818 0.553 0.045
I 0.884 0.739 0.634
I 0.177 0.905 0.457
I 0.147 0.729 0.886
I 0.983 0.888 0.208
I 0.542 0.579 0.798
I 0.012 0.578 0.280
I 0.452 0.920 0.720
Li has 4 I at 2.63–2.94 Å; In has 4 I at 2.68–2.76 Å; Ag has 2 to 4 I at 2.65–2.97 Å; Au has 2 or 4 I at 2.55–2.86 Å.
Volume 36.42 Å³/atom. Energy +30.2 meV/atom.

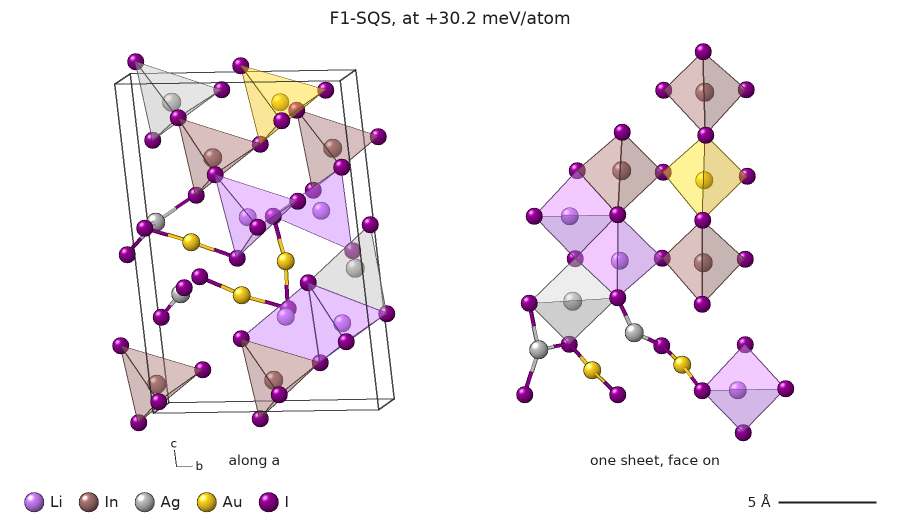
F1-SQS, at +30.2 meV/atom, seen along a (left) and as one sheet, face on (right), with its conventional cell outlined. Polyhedra are drawn round Li, In, Ag and Au where four to nine neighbours enclose it.

## Framework F2

Framework F2 was taken from state S49. In its cell of 40 atoms, Li, Ag and Au share sites, which gives 34650 arrangements. With the shared sites taken as alike it has space group Ima2, and 4 symmetry operations map the cell on itself. 970 distinct ones were relaxed. A lattice cluster expansion proposed most of them, by importance sampling, but every energy is the potential's own. In 359 the atoms left the framework as they relaxed.

At 300 K, kT = 0.02585 eV. For F2, the 10 largest terms g exp(−ΔE/kT), with ΔE in eV for the cell of 40 atoms above its lowest ordering, and g the number of arrangements that an ordering stands for:
4 × exp(−0.0251/0.02585) = 1.516
4 × exp(−0.0282/0.02585) = 1.344
4 × exp(−0.0303/0.02585) = 1.238
4 × exp(−0.0304/0.02585) = 1.234
4 × exp(−0.0308/0.02585) = 1.215
4 × exp(−0.0312/0.02585) = 1.195
2 × exp(−0.0137/0.02585) = 1.178
4 × exp(−0.0321/0.02585) = 1.155
4 × exp(−0.0323/0.02585) = 1.146
4 × exp(−0.0323/0.02585) = 1.146
The other 960 orderings add 8.136.
Z = 20.5, so F = −kT ln Z = -0.0781 eV for the cell, or -1.95 meV/atom. The mean ΔE is 0.0288 eV, so S = ln Z + ⟨ΔE⟩/kT = 3.021 + 1.113 = 4.134 k for the cell, against ln 34650 = 10.453 k for a random arrangement.

At 900 K, kT = 0.07756 eV. For F2, the 10 largest terms g exp(−ΔE/kT), with ΔE in eV for the cell of 40 atoms above its lowest ordering, and g the number of arrangements that an ordering stands for:
4 × exp(−0.0251/0.07756) = 2.895
4 × exp(−0.0282/0.07756) = 2.781
4 × exp(−0.0303/0.07756) = 2.706
4 × exp(−0.0304/0.07756) = 2.703
4 × exp(−0.0308/0.07756) = 2.689
4 × exp(−0.0312/0.07756) = 2.674
4 × exp(−0.0321/0.07756) = 2.644
4 × exp(−0.0323/0.07756) = 2.637
4 × exp(−0.0323/0.07756) = 2.637
4 × exp(−0.0325/0.07756) = 2.63
The other 960 orderings add 30.74.
Z = 57.74, so F = −kT ln Z = -0.3146 eV for the cell, or -7.86 meV/atom. The mean ΔE is 0.1125 eV, so S = ln Z + ⟨ΔE⟩/kT = 4.056 + 1.451 = 5.506 k for the cell, against ln 34650 = 10.453 k for a random arrangement.

For F2 against temperature: the mean energy and the free energy of the arrangements (meV/atom above the lowest state, without vibrations), their entropy and heat capacity (k per atom), the lowest ordering's share, and the Warren–Cowley parameters of nearest shared sites (Li-Ag, Li-Au, Ag-Au), which are negative where unlike neighbours are commoner than by chance. Where the atoms' sizes differ much, that shell can miss the longer bonds, and since the parameters are normalised by the overall composition they can then pass their usual bounds. An ordering's symmetry copies count as arrangements here. A random arrangement's entropy is 0.261 k per atom.
100 K: E +2.3, F +1.6, S 0.074, C 0.066, lowest 26%, α 0.64 -0.25 -0.25
200 K: E +2.6, F +0.9, S 0.099, C 0.015, lowest 8.2%, α 0.23 -0.27 -0.23
300 K: E +2.7, F 0.0, S 0.103, C 0.006, lowest 4.9%, α 0.10 -0.29 -0.21
450 K: E +2.7, F -1.4, S 0.106, C 0.008, lowest 3.3%, α 0.02 -0.30 -0.20
600 K: E +3.0, F -2.8, S 0.111, C 0.031, lowest 2.6%, α -0.03 -0.30 -0.19; 1.4% rests on samples worth 57 independent ones
750 K: E +3.6, F -4.3, S 0.122, C 0.070, lowest 2.2%, α -0.05 -0.29 -0.18; 1.1% has left the framework; 5.3% rests on samples worth 70 independent ones
900 K: E +4.8, F -5.9, S 0.138, C 0.104, lowest 1.7%, α -0.07 -0.27 -0.17; 2.3% has left the framework; 12% rests on samples worth 83 independent ones
1050 K: E +6.2, F -7.8, S 0.155, C 0.120, lowest 1.3%, α -0.09 -0.24 -0.16; 3.6% has left the framework; 21% rests on samples worth 98 independent ones
1200 K: E +7.8, F -9.9, S 0.171, C 0.117, lowest 1.0%, α -0.10 -0.21 -0.15; 4.7% has left the framework; 30% rests on samples worth 114 independent ones
1500 K: E +10.5, F -14.7, S 0.195, C 0.092, lowest 0.6%, α -0.11 -0.16 -0.13; 6.1% has left the framework; 45% rests on samples worth 143 independent ones
1800 K: E +12.5, F -19.9, S 0.209, C 0.067, lowest 0.4%, α -0.11 -0.14 -0.11; 6.7% has left the framework; 55% rests on samples worth 162 independent ones

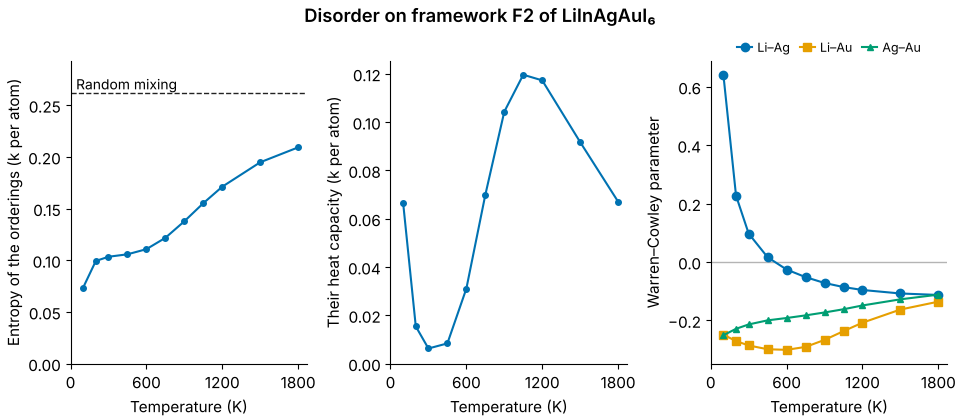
The orderings of framework F2 in equilibrium, without vibrations. Their entropy is 0.103 k per atom at 300 K and 0.138 at 900 K, against 0.261 for random mixing. A negative Warren–Cowley parameter means that unlike neighbours are commoner than by chance.

The lowest ordering of F2:
P1; a 6.110, b 11.735, c 11.738, α 107.8, β 104.6, γ 104.6
Li 0.005 0.914 0.096
Li 0.004 0.096 0.914
In 0.503 0.251 0.746
In 0.504 0.746 0.251
Ag 0.020 0.574 0.412
Ag 0.018 0.412 0.573
Au 0.467 0.501 0.501
Au 0.499 0.004 0.004
I 0.937 0.147 0.147
I 0.061 0.861 0.861
I 0.373 0.664 0.665
I 0.609 0.351 0.351
I 0.390 0.306 0.962
I 0.618 0.036 0.700
I 0.119 0.186 0.530
I 0.872 0.465 0.793
I 0.872 0.793 0.465
I 0.119 0.530 0.186
I 0.392 0.962 0.306
I 0.619 0.700 0.036
Li has 4 I at 2.73–2.78 Å; In has 4 I at 2.72–2.73 Å; Ag has 4 I at 2.79–2.88 Å; Au has 2 I at 2.56–2.57 Å.
Volume 36.20 Å³/atom. Energy +1.9 meV/atom.

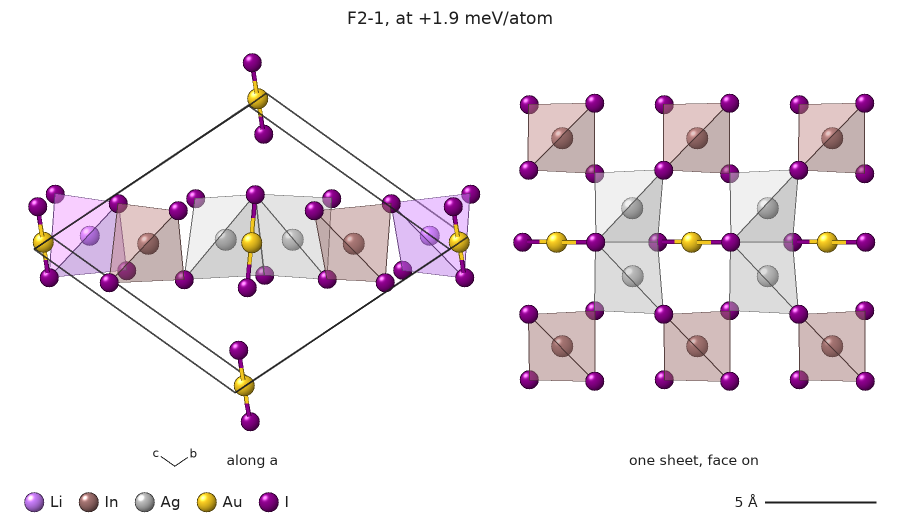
F2-1, at +1.9 meV/atom, seen along a (left) and as one sheet, face on (right), with its conventional cell outlined. Polyhedra are drawn round Li, In and Ag.

The special quasirandom structure of F2, relaxed:
P1; a 11.614, b 11.672, c 12.440, α 105.7, β 105.2, γ 107.0
Li 0.088 0.915 0.501
Li 0.587 0.406 0.503
Li 0.443 0.557 0.251
Li 0.442 0.563 0.745
In 0.751 0.250 0.250
In 0.243 0.753 0.249
In 0.752 0.246 0.750
In 0.249 0.756 0.752
Ag 0.920 0.090 0.489
Ag 0.915 0.091 0.000
Ag 0.418 0.571 0.998
Ag 0.578 0.410 0.995
Au 0.411 0.535 0.462
Au 0.002 0.997 0.753
Au 0.093 0.971 0.983
Au 0.003 0.000 0.265
I 0.151 0.145 0.684
I 0.846 0.839 0.811
I 0.647 0.629 0.454
I 0.354 0.348 0.053
I 0.972 0.314 0.439
I 0.702 0.026 0.070
I 0.536 0.193 0.307
I 0.805 0.462 0.190
I 0.470 0.789 0.207
I 0.195 0.532 0.303
I 0.308 0.962 0.448
I 0.040 0.709 0.059
I 0.156 0.153 0.202
I 0.852 0.837 0.320
I 0.644 0.638 0.947
I 0.363 0.348 0.553
I 0.973 0.308 0.938
I 0.704 0.030 0.564
I 0.536 0.185 0.805
I 0.802 0.462 0.696
I 0.461 0.786 0.691
I 0.202 0.532 0.797
I 0.317 0.965 0.953
I 0.033 0.703 0.566
Li has 4 I at 2.65–3.06 Å; In has 4 I at 2.67–2.78 Å; Ag has 4 I at 2.78–2.97 Å; Au has 2 or 3 I at 2.56–2.75 Å.
Volume 36.04 Å³/atom. Energy +23.9 meV/atom.

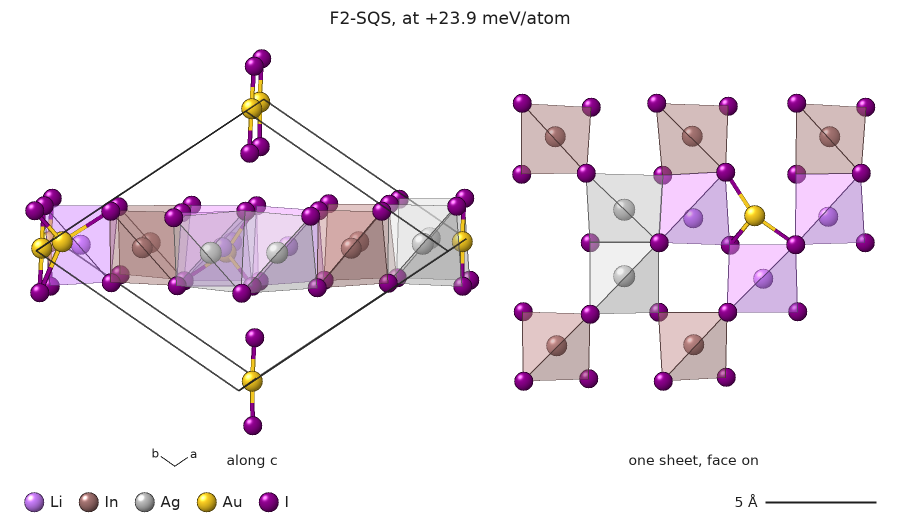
F2-SQS, at +23.9 meV/atom, seen along c (left) and as one sheet, face on (right), with its conventional cell outlined. Polyhedra are drawn round Li, In and Ag.

## Framework F3

Framework F3 was taken from state S51. In its cell of 40 atoms, Li, Ag and Au share sites, which gives 34650 arrangements. With the shared sites taken as alike it has space group P1, and 1 symmetry operations map the cell on itself. 1029 distinct ones were relaxed. A lattice cluster expansion proposed most of them, by importance sampling, but every energy is the potential's own. In 476 the atoms left the framework as they relaxed.

At 300 K, kT = 0.02585 eV. For F3, the 10 largest terms g exp(−ΔE/kT), with ΔE in eV for the cell of 40 atoms above its lowest ordering, and g the number of arrangements that an ordering stands for:
1 × exp(−0.0000/0.02585) = 1
1 × exp(−0.0022/0.02585) = 0.917
1 × exp(−0.0062/0.02585) = 0.7855
1 × exp(−0.0070/0.02585) = 0.7616
1 × exp(−0.0077/0.02585) = 0.743
1 × exp(−0.0099/0.02585) = 0.6824
1 × exp(−0.0102/0.02585) = 0.6729
1 × exp(−0.0106/0.02585) = 0.6626
1 × exp(−0.0156/0.02585) = 0.5461
1 × exp(−0.0288/0.02585) = 0.3287
The other 1019 orderings add 7.139.
Z = 14.24, so F = −kT ln Z = -0.0687 eV for the cell, or -1.72 meV/atom. The mean ΔE is 0.0267 eV, so S = ln Z + ⟨ΔE⟩/kT = 2.656 + 1.031 = 3.687 k for the cell, against ln 34650 = 10.453 k for a random arrangement.

At 900 K, kT = 0.07756 eV. For F3, the 10 largest terms g exp(−ΔE/kT), with ΔE in eV for the cell of 40 atoms above its lowest ordering, and g the number of arrangements that an ordering stands for:
1 × exp(−0.0000/0.07756) = 1
1 × exp(−0.0022/0.07756) = 0.9715
1 × exp(−0.0062/0.07756) = 0.9227
1 × exp(−0.0070/0.07756) = 0.9132
1 × exp(−0.0077/0.07756) = 0.9057
1 × exp(−0.0099/0.07756) = 0.8804
1 × exp(−0.0102/0.07756) = 0.8763
1 × exp(−0.0106/0.07756) = 0.8718
1 × exp(−0.0156/0.07756) = 0.8174
1 × exp(−0.0288/0.07756) = 0.6902
The other 1019 orderings add 30.23.
Z = 39.08, so F = −kT ln Z = -0.2843 eV for the cell, or -7.11 meV/atom. The mean ΔE is 0.0823 eV, so S = ln Z + ⟨ΔE⟩/kT = 3.666 + 1.062 = 4.727 k for the cell, against ln 34650 = 10.453 k for a random arrangement.

For F3 against temperature: the mean energy and the free energy of the arrangements (meV/atom above the lowest state, without vibrations), their entropy and heat capacity (k per atom), the lowest ordering's share, and the Warren–Cowley parameters of nearest shared sites (Li-Ag, Li-Au, Ag-Au), which are negative where unlike neighbours are commoner than by chance. Where the atoms' sizes differ much, that shell can miss the longer bonds, and since the parameters are normalised by the overall composition they can then pass their usual bounds. An ordering's symmetry copies count as arrangements here. A random arrangement's entropy is 0.261 k per atom.
100 K: E +2.3, F +1.8, S 0.062, C 0.029, lowest 22%, α 0.58 -0.15 -0.85
200 K: E +2.5, F +1.1, S 0.082, C 0.028, lowest 11%, α 0.43 -0.21 -0.79
300 K: E +2.7, F +0.4, S 0.092, C 0.021, lowest 7.0%, α 0.34 -0.26 -0.74
450 K: E +3.0, F -0.9, S 0.099, C 0.014, lowest 4.7%, α 0.28 -0.32 -0.68; 1.6% rests on samples worth 3 independent ones
600 K: E +3.2, F -2.2, S 0.103, C 0.018, lowest 3.7%, α 0.25 -0.36 -0.64; 2.6% rests on samples worth 4 independent ones
750 K: E +3.5, F -3.6, S 0.109, C 0.036, lowest 3.0%, α 0.22 -0.38 -0.61; 1.1% has left the framework; 4.8% rests on samples worth 10 independent ones
900 K: E +4.1, F -5.0, S 0.118, C 0.063, lowest 2.6%, α 0.20 -0.39 -0.58; 1.9% has left the framework; 9.2% rests on samples worth 28 independent ones
1050 K: E +5.1, F -6.6, S 0.130, C 0.090, lowest 2.1%, α 0.18 -0.38 -0.55; 2.9% has left the framework; 16% rests on samples worth 60 independent ones
1200 K: E +6.4, F -8.4, S 0.143, C 0.106, lowest 1.7%, α 0.16 -0.36 -0.50; 3.8% has left the framework; 24% rests on samples worth 91 independent ones
1500 K: E +9.3, F -12.4, S 0.168, C 0.109, lowest 1.1%, α 0.11 -0.32 -0.42; 4.9% has left the framework; 42% rests on samples worth 128 independent ones
1800 K: E +11.9, F -17.0, S 0.186, C 0.092, lowest 0.7%, α 0.07 -0.27 -0.35; 5.4% has left the framework; 56% rests on samples worth 147 independent ones

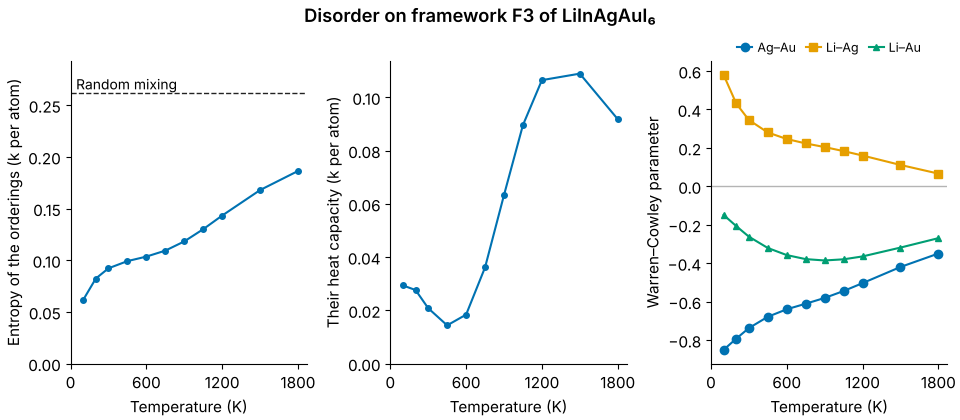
The orderings of framework F3 in equilibrium, without vibrations. Their entropy is 0.092 k per atom at 300 K and 0.118 at 900 K, against 0.261 for random mixing. A negative Warren–Cowley parameter means that unlike neighbours are commoner than by chance.

The lowest ordering of F3:
P1; a 6.054, b 7.571, c 34.338, α 93.5, β 90.4, γ 112.9
Li 0.474 0.883 0.042
Li 0.152 0.223 0.378
Li 0.692 0.406 0.792
Li 0.628 0.220 0.881
In 0.572 0.058 0.460
In 0.898 0.721 0.122
In 0.051 0.047 0.961
In 0.270 0.578 0.711
Ag 0.338 0.550 0.207
Ag 0.150 0.407 0.288
Ag 0.008 0.883 0.544
Ag 0.832 0.752 0.627
Au 0.745 0.480 0.250
Au 0.684 0.319 0.330
Au 0.420 0.817 0.585
Au 0.160 0.313 0.836
I 0.375 0.190 0.022
I 0.264 0.078 0.308
I 0.889 0.232 0.217
I 0.470 0.361 0.440
I 0.171 0.751 0.477
I 0.203 0.862 0.185
I 0.600 0.739 0.277
I 0.074 0.579 0.061
I 0.747 0.920 0.398
I 0.796 0.026 0.103
I 0.080 0.552 0.363
I 0.494 0.415 0.139
I 0.882 0.198 0.523
I 0.743 0.077 0.812
I 0.366 0.272 0.730
I 0.958 0.355 0.943
I 0.652 0.743 0.980
I 0.671 0.885 0.694
I 0.090 0.715 0.773
I 0.566 0.563 0.557
I 0.228 0.909 0.899
I 0.274 0.071 0.614
I 0.576 0.548 0.861
I 0.959 0.437 0.648
Li has 4 I at 2.73–2.78 Å; In has 4 I at 2.72 Å; Ag has 4 I at 2.81–2.94 Å; Au has 2 I at 2.55–2.57 Å.
Volume 36.16 Å³/atom. Energy +2.1 meV/atom.

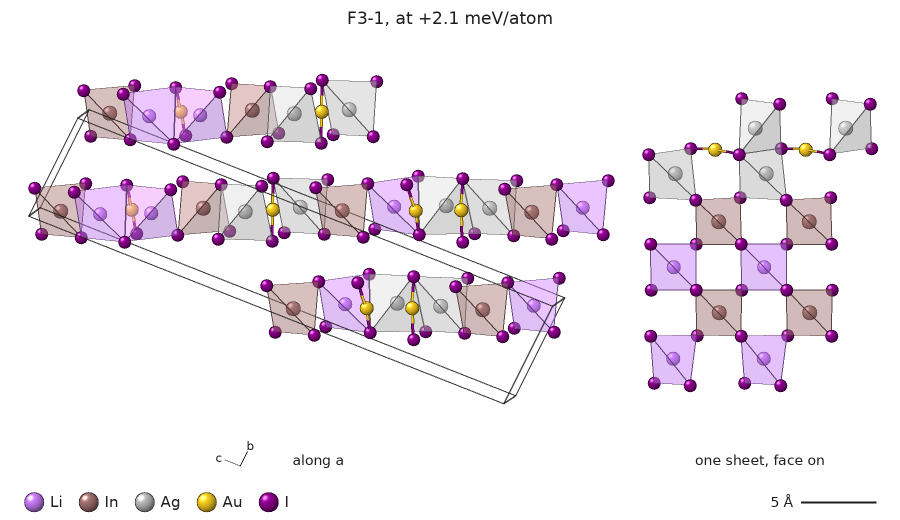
F3-1, at +2.1 meV/atom, seen along a (left) and as one sheet, face on (right), with its conventional cell outlined. Polyhedra are drawn round Li, In and Ag.

The special quasirandom structure of F3, relaxed:
P1; a 6.251, b 7.527, c 33.948, α 94.9, β 90.4, γ 113.3
Li 0.170 0.270 0.376
Li 0.596 0.176 0.883
Li 0.347 0.723 0.623
Li 0.175 0.276 0.809
In 0.596 0.116 0.456
In 0.890 0.718 0.124
In 0.025 0.016 0.961
In 0.248 0.524 0.714
Ag 0.450 0.860 0.042
Ag 0.164 0.435 0.287
Ag 0.145 0.063 0.536
Ag 0.701 0.380 0.323
Au 0.775 0.368 0.812
Au 0.360 0.534 0.211
Au 0.894 0.810 0.593
Au 0.776 0.511 0.245
I 0.346 0.175 0.023
I 0.275 0.111 0.308
I 0.904 0.246 0.215
I 0.499 0.421 0.437
I 0.202 0.819 0.476
I 0.198 0.857 0.187
I 0.625 0.764 0.275
I 0.040 0.553 0.062
I 0.774 0.969 0.396
I 0.791 0.021 0.104
I 0.103 0.597 0.362
I 0.480 0.417 0.139
I 0.876 0.271 0.523
I 0.747 0.012 0.819
I 0.336 0.221 0.736
I 0.934 0.324 0.943
I 0.638 0.709 0.979
I 0.635 0.820 0.693
I 0.069 0.670 0.777
I 0.502 0.586 0.559
I 0.201 0.867 0.900
I 0.301 0.065 0.615
I 0.506 0.486 0.863
I 0.948 0.424 0.650
Li has 3 or 4 I at 2.64–2.84 Å; In has 4 I at 2.71–2.75 Å; Ag has 2 to 4 I at 2.65–3.02 Å; Au has 2 to 4 I at 2.55–3.15 Å.
Volume 36.49 Å³/atom. Energy +30.8 meV/atom.

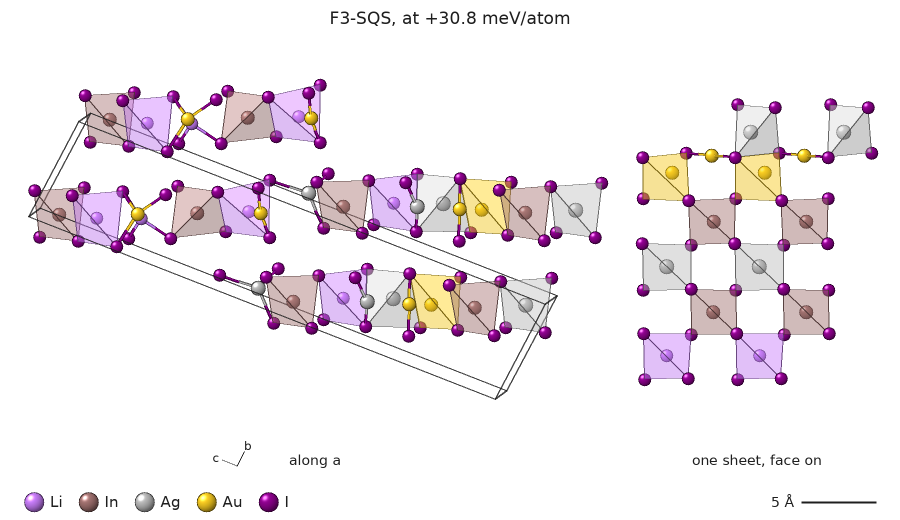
F3-SQS, at +30.8 meV/atom, seen along a (left) and as one sheet, face on (right), with its conventional cell outlined. Polyhedra are drawn round Li, In, Ag and Au where four to nine neighbours enclose it.

## Competing phases

631 phases of these elements were relaxed in the same potential. They are known or predicted structures, some with an element swapped. The lowest mixture of them with the composition LiInAgAuI6, by shares of the atoms, with formation energies in eV per atom:
0.1333 of LiI (P63mc), -1.4208
0.2000 of LiAuI4 (P21/c), -0.4959
0.0667 of Au (Fm-3m), 0.0000
0.6000 of InAgI4 (I-4), -0.5257
The mixture's formation energy is -0.6040 and that of the lowest state of LiInAgAuI6 is -0.5819 eV per atom, so the crystal lies 22.1 meV/atom above the mixture at 0 K, without zero-point energy. At 0 K in this potential, LiInAgAuI6 is unstable against decomposition into LiI, LiAuI4, Au and InAgI4. A competing phase that the list lacks would raise that height.

Other phases, with the space group that each started in, its formation energy in eV per atom and its height in meV per atom above that mixture's plane, which isn't unique, as the mixture has fewer phases than elements:
LiInI4 (P21/c) -0.890, 0
LiInI4 (P-42c) -0.888, +2
LiI (Fm-3m) -1.417, +4
LiI (P63/mmc) -1.414, +7
AgAuI4 (C2/c) -0.125, +7
Au (P63/mmc) 0.009, +8
Au (Cmcm) 0.009, +8
Li4AgI5 (P3m1) -1.194, +9
AgAuI4 (C2/c) -0.123, +9
Li3AgI4 (I-42m) -1.136, +12
Li2AgI3 (Cc) -1.042, +15
LiAgI2 (P3m1) -0.854, +21
InI3 (C2/m) -0.600, +24
LiAg2I3 (Cc) -0.667, +26
LiAg4I5 (P3m1) -0.521, +27
AuI3 (P21/c) -0.006, +27
LiAg3I4 (I-42m) -0.574, +28
AgI (P63mc) -0.299, +30
AgI (F-43m) -0.298, +31
InI3 (P21/c) -0.591, +34
AuI3 (P21/c) 0.007, +40
LiAuI6 (P-1) -0.341, +43
I2 (Cmce) 0.000, +45
AgAu8 (I4/mmm) -0.023, +45
InAg3I6 (P21) -0.402, +45
AuI5 (C2/c) 0.011, +48
AgAu7 (Fm-3m) -0.027, +50
AgAuI6 (P-1) -0.060, +50
AuI (P42/ncm) 0.030, +53
Ag14I19 (Cm) -0.232, +54
AgI2 (P-1) -0.180, +54
AuI2 (P-1) 0.026, +56
AuI7 (P1) 0.018, +57
AuI (C2/m) 0.035, +57
LiAuI4 (P21/c) -0.439, +57
Ag16I19 (Cm) -0.242, +62
AuI2 (P-1) 0.036, +65
AuI2 (P-1) 0.036, +66
In2AuI8 (C2/m) -0.395, +67
LiI3 (R-3m) -0.661, +72
AgI7 (P-1) -0.042, +74
AuI5 (P-1) 0.037, +74
LiAuI3 (P21/c) -0.510, +76
AgI4 (P1) -0.082, +77
AgI11 (P1) -0.015, +77
InI4 (C2/m) -0.431, +78
Ag3Au13 (Amm2) -0.036, +79
AgAu5 (Cm) -0.022, +80
LiI7 (P-1) -0.308, +80
AgAu4 (I4/m) -0.040, +83
LiI4 (P21/c) -0.510, +85
LiI3 (Pnma) -0.646, +87
Ag13I15 (Cm) -0.219, +90
AuI (I41/amd) 0.069, +92
Au2I13 (P-1) 0.059, +98
AgAu6 (R-3) 0.011, +98
Ag2Au7 (P-31m) -0.038, +98
Ag3I4 (I-42m) -0.188, +100
AgAu3 (Pm-3m) -0.052, +101
AgAu3 (I4/mmm) -0.050, +103
AgAu3 (P63/mmc) -0.043, +111
Ag3Au8 (C2/m) -0.051, +116
LiAuI3 (C2/m) -0.469, +117
Ag2I3 (R-3c) -0.148, +124
Ag3Au7 (C2/m) -0.055, +128
LiAgAu14 (P4/mmm) -0.084, +129
Ag2Au5 (C2/c) -0.041, +134
InAgAu14 (Amm2) -0.042, +144
LiInI3 (P21/m) -0.914, +144
AgAu2 (Immm) -0.057, +148
I2 (Immm) 0.119, +163
Ag3Au5 (Cmmm) -0.062, +168
LiAg3Au12 (P4/mmm) -0.113, +177
LiAu8 (I4/mmm) -0.131, +180
Ag2Au3 (P4/m) -0.063, +182
I2 (I4/mmm) 0.141, +186
InAg3Au12 (P4/mmm) -0.074, +189
Ag5Au7 (P-1) -0.061, +195
InAu8 (C2/m) -0.067, +195
Ag3Au4 (Immm) -0.064, +199
LiAg2Au9 (P4/mmm) -0.134, +202
LiAu7 (Fm-3m) -0.143, +207
InI2 (Pnna) -0.601, +216
Ag4Au5 (I4/mmm) -0.056, +217
InI2 (R3c) -0.600, +218
InAg2Au9 (P4/mmm) -0.081, +218
LiInAu14 (Amm2) -0.093, +229
LiAg2Au8 (C2/m) -0.135, +231
AgAu (P4/mmm) -0.070, +237
AgAu (Imma) -0.069, +238
AgAu (R-3m) -0.054, +252
InAg5Au12 (Cmmm) -0.040, +262
InAg3Au8 (P2/m) -0.088, +262
LiAu5 (Cmmm) -0.201, +266
InAgAu6 (Amm2) -0.090, +282
Ag5Au4 (I4/mmm) -0.056, +285
Ag4Au3 (Immm) -0.065, +285
LiAu6 (R-3m) -0.115, +285
InAu5 (R32) -0.098, +296
InAg2Au8 (C2/m) -0.029, +297
Li2AgAu9 (P4/mmm) -0.218, +299
InAg2Au6 (C2/m) -0.095, +304
Ag3Au2 (C2/m) -0.062, +306
Ag7Au5 (Pmm2) -0.046, +311
In2Au13 (P-1) 0.001, +316
Li3Au13 (Amm2) -0.204, +320
Li3AgAu12 (P4/mmm) -0.240, +323
Ag5Au3 (I-4m2) -0.059, +324
InAg3Au6 (P21/m) -0.086, +334
Li4AgAu15 (P4/mmm) -0.253, +337
In2AgAu9 (P4/mmm) -0.105, +340
Ag6Au5 (C2/m) 0.014, +348
Ag2Au (Immm) -0.060, +349
InAg5Au6 (Immm) -0.100, +353
InAu4 (P-1) -0.120, +353
LiAg5Au6 (Immm) -0.134, +355
In3Au13 (Amm2) -0.086, +357
In5I9 (R-3c) -0.509, +363
LiAu4 (P213) -0.190, +370
In3AgAu12 (P4/mmm) -0.110, +371
Ag7Au3 (C2/m) -0.055, +374
InAgAu4 (C2/m) -0.120, +376
LiInI2 (Pnma) -0.928, +384
In4AgAu15 (P4/mmm) -0.113, +390
In2AgAu8 (Immm) -0.093, +392
Ag8Au3 (C2/m) -0.053, +393
Ag5Au2 (C2/c) -0.045, +393
LiAg2Au4 (C2/m) -0.181, +394
LiAu3 (Pm-3m) -0.305, +394
In2I3 (P212121) -0.574, +398
LiAu3 (I4/mmm) -0.297, +403
LiAu3 (P63/mmc) -0.296, +404
Ag3Au (I4/mmm) -0.051, +409
Ag3Au (Pm-3m) -0.051, +409
In3Au10 (P63/m) -0.136, +409
LiAg3Au4 (I4/mmm) -0.167, +413
InAg6Au5 (Immm) -0.090, +413
Li3InAu12 (P4/mmm) -0.258, +414
InAg3Au4 (I4/mmm) -0.111, +414
Ag3Au (P63/mmc) -0.045, +415
InAu4 (P213) -0.055, +418
Li2InAu9 (P4/mmm) -0.243, +420
LiInAu6 (P-6m2) -0.221, +424
In2I3 (P21/c) -0.546, +426
InAg4Au4 (I4/mmm) -0.103, +432
In2Au7 (P-62m) -0.090, +435
In2Ag2Au7 (Immm) -0.102, +439
Ag7Au2 (P-31m) -0.036, +440
InAg5Au4 (C2/m) -0.098, +445
InAu3 (Pmmn) -0.142, +449
Ag4Au (I4/m) -0.042, +449
LiIn3Au12 (P4/mmm) -0.168, +450
In2AgAu6 (P42/mnm) -0.140, +453
LiAg5Au4 (P-1) -0.128, +458
Ag13Au3 (Amm2) -0.036, +462
Li3Au8 (C2/m) -0.299, +464
InAu3 (Pm-3m) -0.126, +465
In2AgI3 (Pnma) -0.442, +470
Ag5Au (Cmmm) -0.034, +476
LiAg2Au3 (Cmmm) -0.191, +480
InAgAu3 (P21/m) -0.111, +484
LiIn2I3 (Pnma) -0.790, +486
Li2AgAu5 (Pbam) -0.287, +489
InAg2Au3 (P2/m) -0.103, +495
LiAg3Au3 (P63/m) -0.163, +499
LiAg4Au3 (Immm) -0.156, +500
LiIn2Au8 (Immm) -0.182, +501
In3Au8 (C2/m) -0.142, +502
Ag13Au2 (P-1) -0.026, +505
Li3Au7 (C2/m) -0.330, +509
In3Au8 (R-3c) -0.134, +510
Ag7Au (Fm-3m) -0.026, +510
InAg3Au3 (P63/m) -0.089, +511
Ag8Au (I4/mmm) -0.024, +521
Li2Au5 (C2/c) -0.276, +523
In2AgAu5 (Pbam) -0.139, +528
In2Au5 (C2/c) -0.145, +530
Ag6Au (R-3m) 0.006, +532
Li2Ag5Au5 (C2/m) -0.184, +538
InAg12Au3 (P4/mmm) -0.053, +554
In3Au7 (P-3) -0.150, +558
In3I4 (C2/m) -0.474, +564
Li2InAu6 (P42/mnm) -0.307, +577
InAg2Au2 (C2/c) -0.136, +581
InAgAu2 (Pmmn) -0.161, +583
InAg5Au2 (Pbam) -0.095, +584
LiAgAu2 (P4/mmm) -0.269, +584
LiAu2 (Cmcm) -0.348, +585
In2Ag3Au4 (C2/m) -0.144, +586
In4Au9 (P-43m) -0.138, +589
LiInAu4 (C2/m) -0.268, +592
Li2Ag3Au4 (C2/m) -0.227, +599
Li3AgAu6 (P21/m) -0.301, +600
InAgAu2 (Fm-3m) -0.141, +602
InAg8Au2 (C2/m) -0.057, +604
LiAg5Au2 (Pbam) -0.122, +611
Ag (Fm-3m) 0.000, +613
LiAg6Au2 (C2/m) -0.106, +614
Ag (P63/mmc) 0.001, +614
LiIn2Au6 (C2/m) -0.220, +616
Ag (P63/mmc) 0.004, +618
In4I5 (I4/m) -0.456, +618
In5I6 (C2/m) -0.463, +635
InAu2 (I4/mmm) -0.151, +636
InAu2 (Pnma) -0.151, +636
InAu2 (I4/mmm) -0.151, +637
In2Ag6Au3 (C2/m) -0.117, +646
InAg14Au (Amm2) -0.032, +652
Li2InAu5 (Pbam) -0.340, +655
In3AgAu6 (P21/m) -0.111, +659
In2Ag4Au3 (C2/m) -0.137, +661
LiAg14Au (Amm2) -0.039, +672
Li3Au5 (Cmmm) -0.376, +672
In6AgAu12 (P-1) -0.106, +672
InI (Cmcm) -0.530, +674
In2Ag3Au3 (Pmmm) -0.139, +681
LiInAu3 (Cm) -0.336, +696
InAg6Au (P-6m2) -0.057, +698
InI (Pm-3m) -0.499, +704
InAg4Au (C2/m) -0.087, +716
InI (Fm-3m) -0.482, +721
LiAg15 (P-6m2) -0.017, +732
Li2Au3 (P4/m) -0.383, +736
InAg3Au (Pnma) -0.081, +759
InAg2Au (I4/mmm) -0.135, +762
In3Au5 (Cmcm) -0.119, +767
Li5Au7 (Immm) -0.395, +771
Li3AgAu4 (I4/mmm) -0.351, +774
InAg8 (I4/mmm) -0.031, +776
In2Au3 (P-3m1) -0.158, +786
InAg7 (Fm-3m) -0.039, +793
In7Au10 (C2/m) -0.174, +799
Li3Au4 (R-3) -0.391, +808
LiAg2Au (P4/mmm) -0.194, +812
In2Ag13 (P-1) -0.033, +813
Li5Au7 (C2/m) -0.350, +816
Li4AgAu5 (P4/mmm) -0.364, +816
LiAg8 (I4/mmm) -0.038, +817
LiInAg14 (Amm2) -0.040, +819
In2Ag8Au (C2/m) -0.051, +824
Li5AgAu6 (Immm) -0.382, +835
Li5AgAu6 (P2/m) -0.380, +837
In2Ag6Au (C2/m) -0.094, +840
LiAg7 (Fm-3m) -0.042, +844
Li4Au5 (I4/mmm) -0.398, +845
InAg5 (C2/m) -0.052, +853
Li2Ag13 (P-1) -0.044, +860
LiIn2Au4 (I4/mcm) -0.204, +870
InAgAu (I4mm) -0.121, +870
In4Ag15Au (P4/mmm) -0.061, +871
In3Au4 (I4/mmm) -0.138, +874
InAg6 (R-3) 0.012, +875
In2Ag5Au (Pbam) -0.097, +877
LiInAu2 (Pmmn) -0.400, +890
In9Au11 (P2/m) -0.172, +891
In9Au11 (C2/m) -0.171, +892
In3Ag2Au3 (P63/mcm) -0.146, +894
Li2Ag6Au (C2/m) -0.133, +897
LiInAu2 (Fm-3m) -0.392, +898
In3Ag13 (Amm2) -0.042, +899
LiAg6 (R-3m) -0.022, +903
InAg4 (I4/m) -0.059, +903
Li2InAu3 (P-3m1) -0.414, +912
Li5Au6 (C2/m) -0.358, +913
In2AgAu2 (Pmmn) -0.154, +914
LiAg5 (Cmmm) -0.059, +918
In5Au6 (Cmmm) -0.147, +927
Li3InAu4 (I4/mmm) -0.412, +932
LiIn2Au3 (Imma) -0.318, +935
Li5InAu6 (Immm) -0.423, +940
Li2InAu3 (P2/m) -0.386, +940
In3Ag10 (P63/m) -0.068, +949
LiAu (Pmma) -0.445, +954
LiAu (Pm-3m) -0.440, +959
Li3Ag13 (Amm2) -0.061, +962
Li4InAu5 (P4/mmm) -0.390, +965
InAu (Cmcm) -0.215, +966
InAu (Cmcm) -0.211, +971
InAu (Pnma) -0.211, +971
LiAg4 (I4/m) -0.075, +974
InAg3 (Pmmn) -0.073, +978
InAg3 (Pm-3m) -0.063, +987
LiIn4Ag15 (P4/mmm) -0.068, +1004
LiAu (I41/amd) -0.394, +1005
LiIn3Ag12 (P4/mmm) -0.069, +1008
LiInAg6 (P-6m2) -0.092, +1013
In3Ag8 (C2/m) -0.066, +1024
Li2Ag7 (P-62m) -0.063, +1035
InAg3 (R3) -0.004, +1046
Li3In2Au4 (C2/m) -0.411, +1046
Li4InAg15 (P4/mmm) -0.082, +1056
LiIn2Ag8 (C2/m) -0.070, +1059
LiAg3 (I4/mmm) -0.095, +1064
LiAg3 (P63/mmc) -0.089, +1070
In5Ag13 (P1) -0.028, +1071
LiAg3 (Pm-3m) -0.087, +1072
Li5AgAu4 (P4/mmm) -0.384, +1076
In2Ag5 (C2/c) -0.035, +1078
In3Ag7 (P-1) -0.059, +1078
In4Ag9 (P-43m) -0.064, +1087
Li4AgAu3 (R-3m) -0.379, +1096
Li3Ag8 (C2/m) -0.100, +1109
LiInAgAu (F-43m) -0.329, +1114
In4Au3 (C2/m) -0.225, +1124
Li5Au4 (C2/m) -0.428, +1126
InAg2 (Cmcm) -0.064, +1132
Li5Au4 (C2/m) -0.419, +1134
Li2Ag5 (C2/m) -0.102, +1135
Li6Au5 (Cmmm) -0.389, +1137
LiIn2Au2 (P-3m1) -0.366, +1139
Li3AgAu2 (P-3m1) -0.357, +1143
Li3AgAu2 (Cmmm) -0.351, +1149
Li2Ag5 (C2/c) -0.085, +1152
LiInAg4 (Cmmm) -0.116, +1152
InAg2 (P-62m) -0.042, +1154
In9Ag17 (Cm) -0.059, +1159
Li3Ag7 (C2/m) -0.103, +1165
LiIn2Au2 (Pmmn) -0.335, +1169
Li3Ag7 (C2/m) -0.098, +1170
Li6InAu5 (P2/m) -0.424, +1171
Li4Au3 (Immm) -0.427, +1171
Li3Ag4Au (C2/m) -0.182, +1173
Li4Ag3Au2 (C2/m) -0.265, +1182
In3Au2 (P63/mmc) -0.227, +1190
Li2InAu2 (P4/mbm) -0.391, +1201
Li3In2Au3 (R3m) -0.432, +1207
LiIn2Ag5 (Cm) -0.111, +1213
Li5InAu4 (P4/mmm) -0.418, +1217
In3Ag5 (P-1) -0.048, +1221
Li7Au5 (Immm) -0.409, +1222
LiAg2 (Fddd) -0.110, +1231
LiAg2 (Pnma) -0.107, +1234
Li2AgAu (Fm-3m) -0.314, +1238
LiInAg3 (P21/m) -0.161, +1238
Li2InAg5 (Pbam) -0.133, +1245
Li2In3Au3 (P63/mcm) -0.339, +1246
Li4Ag5Au (C2/m) -0.173, +1252
Li3Au2 (C2/m) -0.409, +1269
Li4InAu3 (Pmma) -0.418, +1276
In7Ag10 (C2/m) -0.052, +1282
Li3Au2 (C2/c) -0.394, +1284
LiInAu (P63/mmc) -0.423, +1296
Li4Ag7 (Immm) -0.109, +1298
In2Ag3 (P-3m1) -0.005, +1308
Li3Au2 (P4/mmm) -0.363, +1315
LiIn2Ag4 (P1) -0.106, +1319
Li3Ag5 (Cmmm) -0.113, +1319
Li4Ag4Au (I4/mmm) -0.196, +1320
Li3Ag5 (I-4m2) -0.112, +1320
Li8Au5 (I-43m) -0.400, +1321
In2Au (Fm-3m) -0.251, +1324
Li3InAg6 (P21/m) -0.110, +1333
In3Ag4 (I4/mmm) -0.020, +1342
Li5Au3 (Immm) -0.399, +1349
Li5Au3 (R32) -0.399, +1349
Li3Ag2Au (Cmmm) -0.250, +1353
Li3In2Ag6 (P-1) -0.173, +1354
In9Ag11 (P2/m) -0.043, +1357
In9Ag11 (C2/m) -0.043, +1358
Li4InAg7 (P-1) -0.129, +1358
Li2Ag3 (C2/c) -0.120, +1367
In4Ag5 (P-1) -0.014, +1376
Li2Ag3 (I4/mmm) -0.106, +1381
LiInAg2 (Fm-3m) -0.213, +1384
Li3InAu2 (P4/mmm) -0.404, +1388
Li5Ag7 (P-1) -0.123, +1400
Li6AgAu3 (P21/m) -0.337, +1403
Li4Ag3Au (I4/mmm) -0.225, +1403
In6Ag7 (R-3m) -0.017, +1404
Li5Ag7 (C2/m) -0.107, +1416
LiIn3Ag4 (P-1) -0.120, +1422
Li3Ag4 (C2/m) -0.125, +1424
Li3Ag4 (R-3) -0.121, +1428
Li3In2Au2 (C2/m) -0.434, +1439
Li5Ag4Au (P4/mmm) -0.202, +1442
Li4Ag5 (C2/m) -0.129, +1455
Li4Ag5 (C2/m) -0.125, +1458
InAg (Pnma) -0.028, +1460
Li5Ag6 (C2/m) -0.130, +1476
Li2InAg3 (Cmmm) -0.156, +1477
Li2Au (Pnma) -0.383, +1482
InAg (P-6m2) -0.002, +1486
Li2Au (Pnma) -0.371, +1494
Li3InAg4 (C2/m) -0.150, +1500
Li2In3Ag4 (C2/m) -0.173, +1509
Li5InAg6 (Immm) -0.160, +1509
Li3In2Ag4 (C2/m) -0.216, +1514
Li2Au (I4/mcm) -0.346, +1519
Li2InAu (F-43m) -0.470, +1519
Li3AgAu (C2/m) -0.281, +1520
Li3In3Au2 (R3m) -0.410, +1525
InAg (Pm-3m) 0.038, +1526
Li3AgAu (C2/c) -0.275, +1526
Li6InAu3 (P21/m) -0.383, +1531

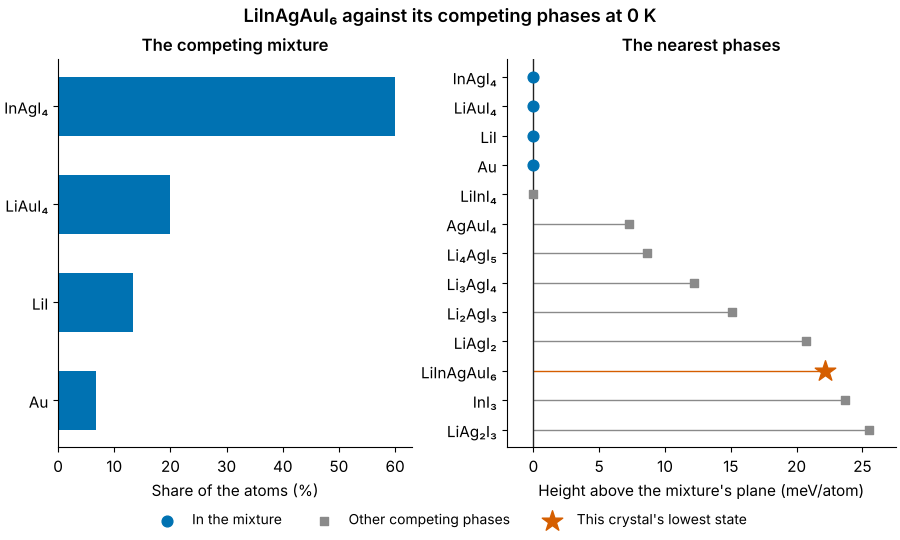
At 0 K the lowest state of LiInAgAuI6 lies 22.1 meV/atom above the lowest mixture of the competing phases that were tried, which by shares of the atoms is 60% InAgI4, 20% LiAuI4, 13% LiI and 6.7% Au. On the right, the lowest form of each nearby phase is set against a plane through the mixture's energies. With fewer phases than elements that plane isn't unique, so the other phases' heights depend on its choice.

## The polymorphs against temperature

A polymorph is one ordered structure, or one framework with all its orderings, and states of nearly the same structure count as one. Its free energy is its static energy, with the free energy of its own orderings if it has any, plus harmonic vibrations, which for a framework are interpolated between those of up to three orderings. The symmetry copies of a framework's lowest ordering don't count as entropy in it, though some may remain where its symmetry wasn't found. Polymorphs don't mix: at each temperature the crystal takes the one of lowest free energy. The harmonic estimate flatters floppy frameworks, above all when hot, and knows nothing of melting. Orderings are worked out for only a few frameworks at most, so any other polymorph has no entropy of mixing, and its free energy is an upper bound.

The polymorphs in order of free energy at 300 K, with the space group (at a tolerance of its own, so it can differ from the other tables') and the volume in Å³/atom of the lowest state, and the energy in meV per atom above the products: static, and then the free energy at 100, 300, 600 and 900 K:
F2, Cm, 36.20: +24.1; +22.3, +16.3, +21.2, +65.5 (orderings of one framework)
F1, P1, 36.04: +22.1; +20.8, +16.4, +22.6, +67.9 (orderings of one framework)
F3, P1, 36.16: +24.2; +22.5, +17.4, +23.2, +68.4 (orderings of one framework)
S79, P1, 36.28: +24.7; +23.2, +19.4, +27.7, +75.8
S97, P1, 36.42: +25.5; +23.9, +20.0, +28.0, +75.8
S96, P1, 36.38: +25.4; +23.9, +20.1, +28.3, +76.3
S101, P-1, 36.29: +26.3; +24.8, +20.8, +28.9, +76.4
S102, P1, 36.49: +26.4; +24.9, +21.0, +27.8, +74.1
S136, P1, 36.17: +28.6; +26.4, +21.3, +27.5, +73.4 (its lowest state is S128)
S110, P1, 36.40: +27.4; +25.7, +21.5, +29.2, +76.7
S159, P1, 36.19: +29.1; +26.8, +21.7, +27.9, +73.9
S125, P1, 36.81: +28.4; +26.4, +21.7, +28.6, +75.3
S106, P-1, 36.45: +27.0; +25.6, +21.8, +30.2, +78.3 (its lowest state is S105)
S104, P1, 36.03: +26.8; +25.4, +21.9, +30.5, +78.9
S109, P1, 36.43: +27.4; +25.9, +22.0, +30.3, +78.1
S103, P1, 36.46: +26.6; +25.3, +22.1, +31.1, +79.9
S139, P1, 36.51: +28.9; +26.9, +22.1, +28.8, +75.3
S196, P1, 36.17: +29.4; +27.1, +22.1, +28.4, +74.5
S277, P1, 36.51: +30.7; +28.5, +23.4, +29.6, +75.6
S134, P1, 36.31: +28.7; +27.4, +24.1, +33.0, +81.7
S397, P1, 36.64: +32.3; +29.9, +24.2, +29.8, +75.1
S1174, P1, 36.49: +38.7; +35.9, +30.0, +34.9, +79.7
S1541, C2, 37.03: +42.7; +40.8, +36.5, +44.0, +91.2 (vibrations borrowed from the most alike state)

Would LiInAgAuI6 split into other compounds? At each temperature in K, its lowest polymorph, that polymorph's free energy in meV per atom above the products', so that it splits where this is positive, and the reaction:
0 (static): S1, +22.1; 3 LiInAgAuI6 → 2 LiI + LiAuI4 + 2 Au + 3 InAgI4
100: F1, +20.8; 3 LiInAgAuI6 → LiAuI4 + 2 Au + 3 InAgI4 + 2 LiI
200: F1, +18.7; 3 LiInAgAuI6 → LiAuI4 + 2 Au + 3 InAgI4 + 2 LiI
300: F2, +16.3; 3 LiInAgAuI6 → LiAuI4 + 2 Au + 3 InAgI4 + 2 LiI
450: F2, +13.7; 2 LiInAgAuI6 → 2 Au + 2 InAgI4 + 2 LiI + I2 (gas)
600: F2, +21.2; 2 LiInAgAuI6 → 2 Au + 2 InAgI4 + 2 LiI + I2 (gas)
750: F2, +32.5; 2 LiInAgAuI6 → 2 Au + 2 AgI + 2 LiI + 2 InI3 (gas) + I2 (gas)
900: F2, +65.5; 2 LiInAgAuI6 → 2 Au + 2 AgI + 2 LiI + 2 InI3 (gas) + I2 (gas)

In this potential, at 100, 200 and 300 K LiInAgAuI6 is unstable, and would split into Au, InAgI4, LiAuI4 and LiI; at 450 and 600 K it is unstable, and would split into Au, InAgI4, LiI and I2 gas; at 750 and 900 K it is unstable, and would split into AgI, Au, LiI, I2 gas and InI3 gas. The products are the lowest mixture of the competing phases at each temperature, as ordered harmonic solids or ideal gases at 1 bar. There are no liquids, so a temperature at which a gas appears is rough. They form no solid solutions, which flatters a hot crystal. Nothing here says how fast it would split.

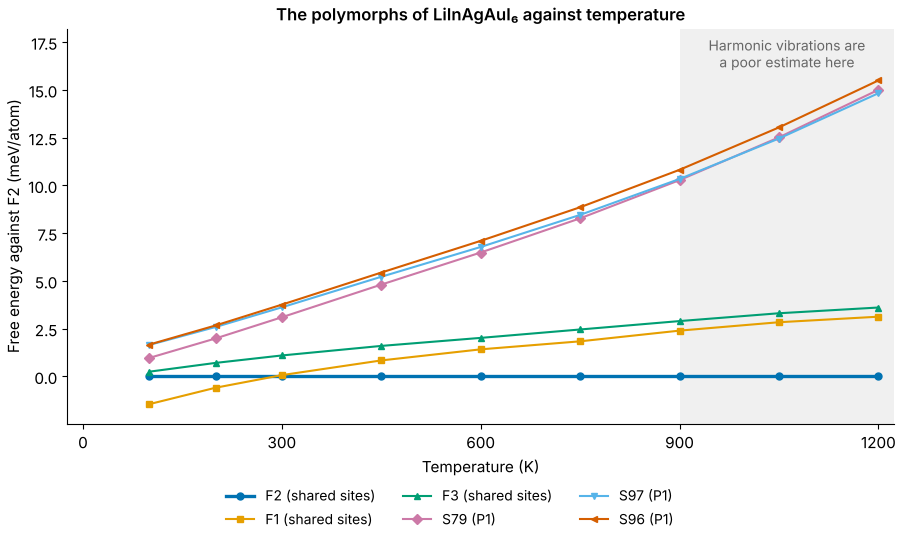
The free energies of the 6 polymorphs that come nearest to the lowest at some temperature up to 900 K, each with harmonic vibrations and any orderings of its own. The lowest is F1 from 100 to 200 K and F2 from 300 to 900 K. The next is F1 at 300 K, 0.1 meV/atom higher, and F1 at 900 K, 2.4 meV/atom higher.

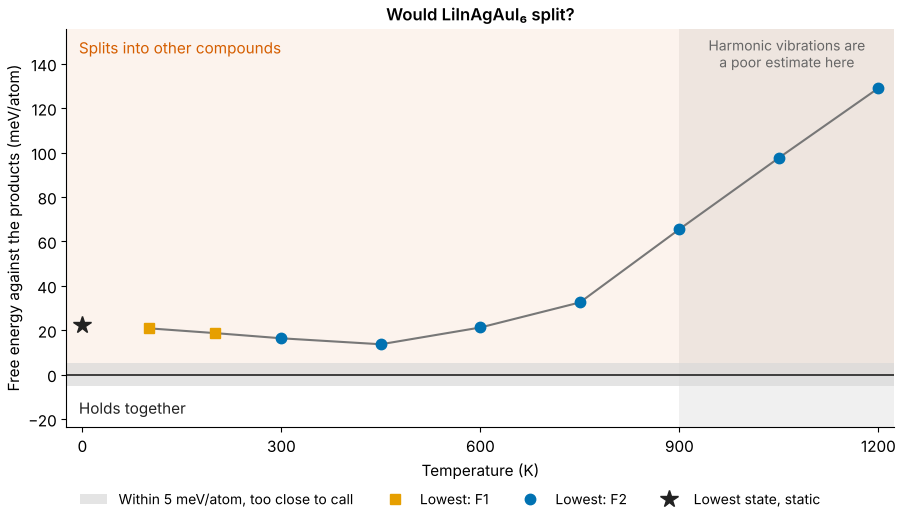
The free energy of the lowest polymorph against the lowest products at each temperature, in the learned potential with harmonic vibrations on both sides. It lies at +16.3 meV/atom at 300 K and +65.5 at 900 K. The products are Au, InAgI4, LiAuI4 and LiI at 300 K, and AgI, Au, LiI, I2 gas and InI3 gas at 900 K. They form no solid solutions, and nothing is allowed to melt.
